# The vibrations of NaZn2AsSe

The nominal charges in NaZn2AsSe are Na +1, Zn +2, As -3 and Se -2. These are the harmonic vibrations of its low states, in a learned interatomic potential.

## S1, at 0.0 meV/atom

Harmonic phonons, in a supercell of 60 atoms: the mean frequency is 4.26 THz and the highest 7.81 THz.
At Γ, in THz: 0.00 0.00 0.00 1.36 1.38 1.46 1.52 1.66 1.68 1.85 1.87 1.88 2.10 2.23 2.39 2.41 2.58 2.61 2.70 2.82 3.03 3.51 3.72 3.72 3.74 3.76 3.77 3.78 3.94 4.12 4.12 4.22 4.44 4.50 4.55 4.58 4.65 4.79 4.80 4.85 4.90 5.07 5.35 5.39 5.63 5.65 5.99 6.13 6.27 6.30 6.52 6.62 7.11 7.12 7.30 7.42 7.46 7.50 7.68 7.68
At the few wave vectors tested for instability, no mode lies below 0.3i THz.
The zero-point energy is 26.5 meV/atom. The vibrational free energy is -37.0 meV/atom at 300 K and -371.3 at 900 K, with entropies of 4.57 and 7.80 k per atom.

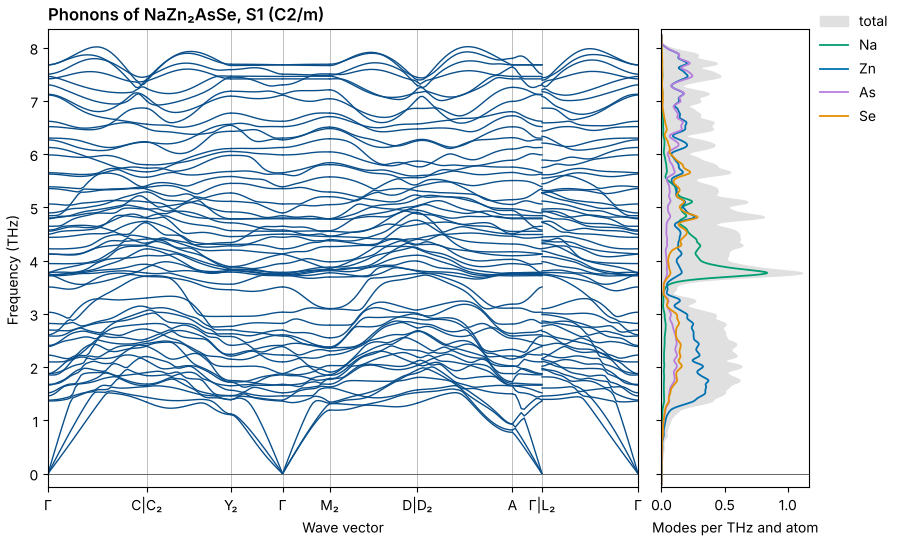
The phonon dispersion of S1, the lowest state, and its density of states by element, from finite displacements in a supercell of 320 atoms in the learned potential, with no splitting of longitudinal and transverse optical modes at Γ. No branch is imaginary. The top tenth of the frequency range, which ends near 8.0 THz, is 51% As and 46% Zn by kinetic energy, and the lowest 15% of the modes are 60% Zn, 19% Se and 17% As.

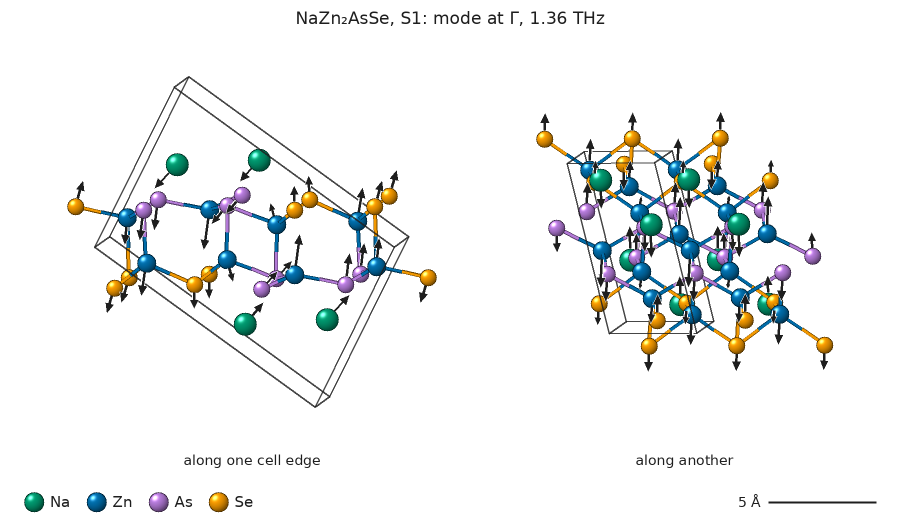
The lowest optical mode at Γ, in S1: 1.36 THz (45 cm⁻¹). By kinetic energy it is 53% Zn, 22% As and 18% Se. The arrows give the atoms' displacements, much enlarged and seen along two edges of the cell. Those under 15% of the largest are left out.

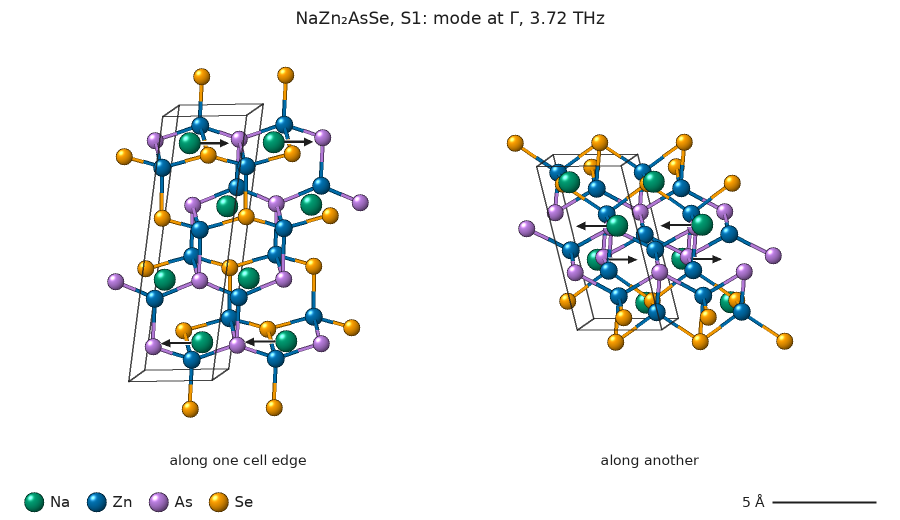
The mode at Γ in which Na carries most of the motion, in S1: 3.72 THz (124 cm⁻¹). By kinetic energy it is 93% Na. The arrows give the atoms' displacements, much enlarged and seen along two edges of the cell. Those under 15% of the largest are left out.

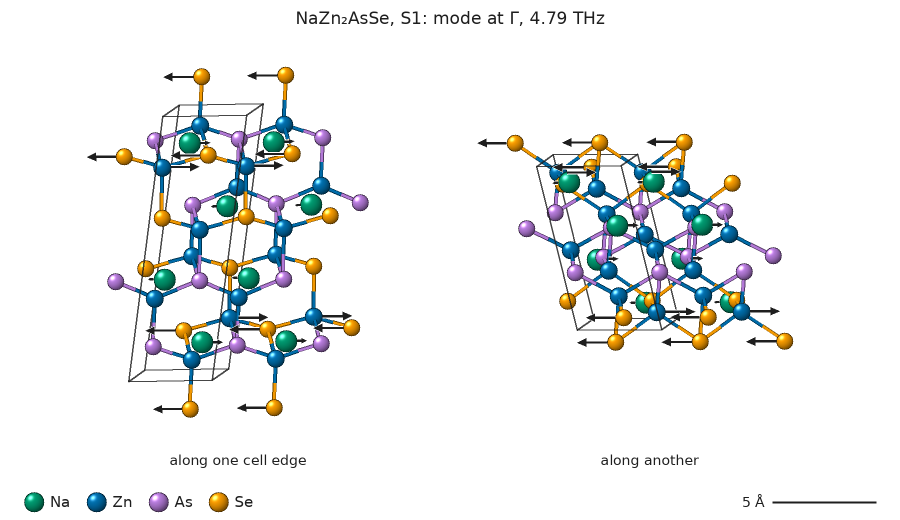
The mode at Γ in which Se carries most of the motion, in S1: 4.79 THz (160 cm⁻¹). By kinetic energy it is 54% Se and 43% Zn. The arrows give the atoms' displacements, much enlarged and seen along two edges of the cell. Those under 15% of the largest are left out.

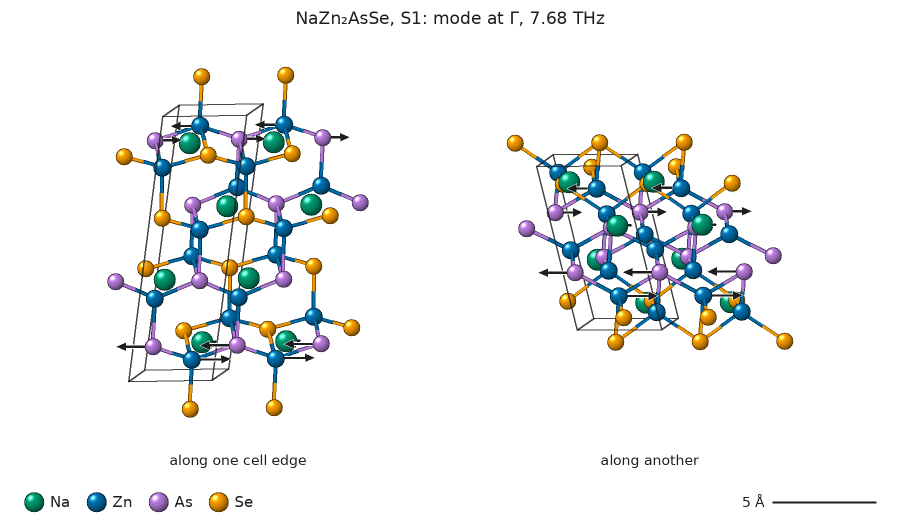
The highest mode at Γ, in S1: 7.68 THz (256 cm⁻¹). By kinetic energy it is 50% As and 50% Zn. The arrows give the atoms' displacements, much enlarged and seen along two edges of the cell. Those under 15% of the largest are left out.

## S87, at +4.8 meV/atom

Harmonic phonons, in a supercell of 180 atoms: the mean frequency is 4.30 THz and the highest 8.65 THz.
At the few wave vectors tested for instability, no mode lies below 0.3i THz.
The zero-point energy is 26.7 meV/atom. The vibrational free energy is -37.6 meV/atom at 300 K and -373.3 at 900 K, with entropies of 4.60 and 7.83 k per atom.

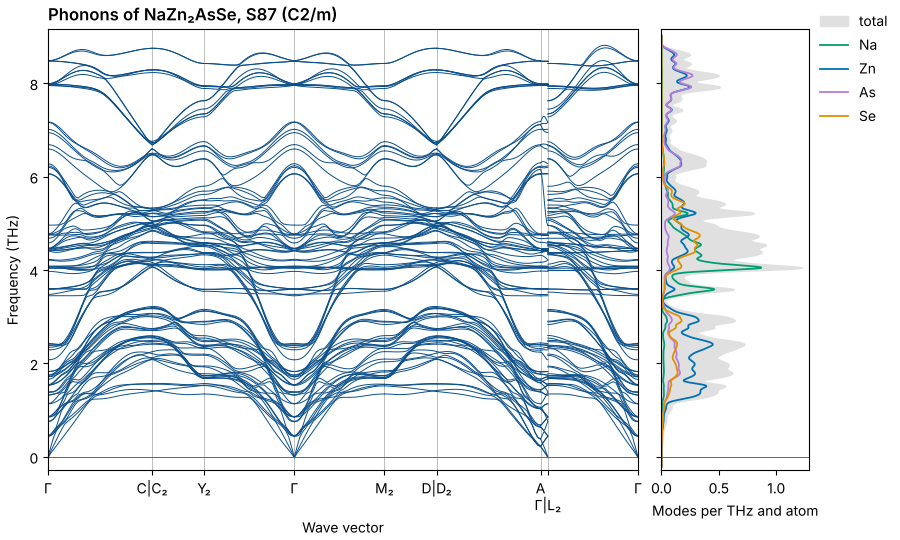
The phonon dispersion of S87, at +4.8 meV/atom, and its density of states by element, from finite displacements in a supercell of 1440 atoms in the learned potential, with no splitting of longitudinal and transverse optical modes at Γ. No branch is imaginary by more than 0.1i THz. The top tenth of the frequency range, which ends near 8.8 THz, is 53% As and 46% Zn by kinetic energy, and the lowest 15% of the modes are 57% Zn, 20% Se and 19% As.

## S113, at +5.6 meV/atom

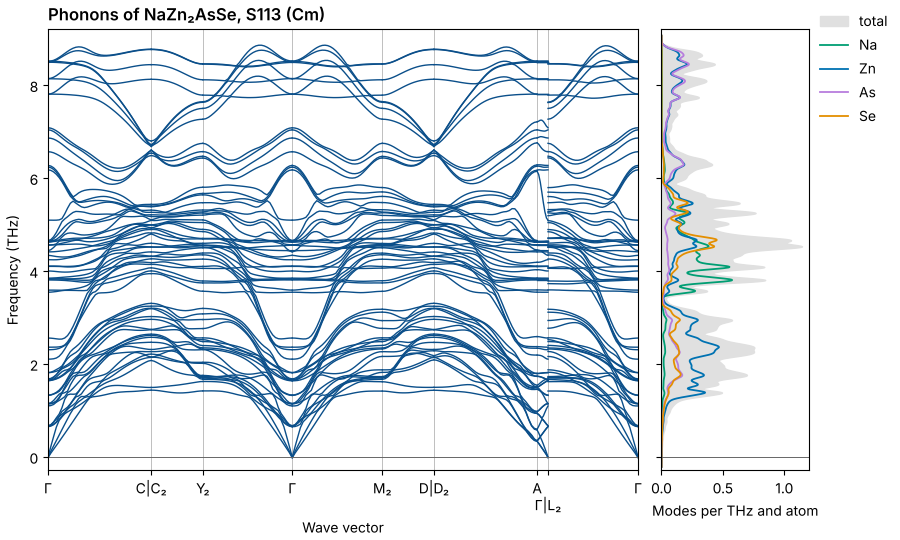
The phonon dispersion of S113, at +5.6 meV/atom, and its density of states by element, from finite displacements in a supercell of 1440 atoms in the learned potential, with no splitting of longitudinal and transverse optical modes at Γ. No branch is imaginary. The top tenth of the frequency range, which ends near 8.9 THz, is 53% As and 46% Zn by kinetic energy, and the lowest 15% of the modes are 54% Zn, 21% As and 20% Se.
